# Piezoelectricity, polarisation and second harmonics: Mg5Zn4O2F14, polymorph F1

The nominal charges in Mg5Zn4O2F14 are Mg +2, Zn +2, O -2 and F -1.

The state of this polymorph that was run is F1-1.

## Strained cells

The point group m has no inversion centre, so a strain can polarise the crystal. The relaxed cell was strained in each of the six ways, in both senses, with the atoms held at their fractional places. Each cell gave its polarisation as a Berry phase, its stress and its forces, in r²SCAN+rVV10 in our DFT code, on a mesh of 9×6×2 k-points. Shears are engineering strains, and a positive stress is a tension. The phases are along the cell's three vectors, in cycles, and only their changes mean anything. For each cell our DFT code printed the axis, the mesh, and the electronic, ionic and total phases, and returned the stress in GPa, as xx, yy, zz, yz, xz and xy, and the forces in eV/Å:

```
strain xx +1%
b1 9×6×2 0.82311485 106.17660847 106.99972332
b2 9×6×2 -0.99243172 114.98897763 113.99654590
b3 9×6×2 -0.35377029 103.35321694 102.99944665
stress 1.7105 0.7052 0.9777 0.0000 -0.0165 0.0000
O1 -0.01160 0.00000 -0.06911
O2 0.01833 0.00000 -0.06551
F1 -0.03280 0.00000 -0.00337
F2 0.01943 0.00000 -0.00421
F3 0.01018 0.00000 0.00090
F4 -0.00231 0.00000 0.00122
F5 0.00233 0.00000 -0.00144
F6 0.01112 0.00000 0.00124
F7 0.00536 0.00000 -0.01417
F8 0.00070 0.00000 -0.00196
F9 -0.00185 0.00000 -0.00070
F10 -0.01753 0.00000 -0.07155
F11 -0.00707 0.00000 0.06521
F12 -0.00103 0.00000 -0.00104
F13 0.00233 0.00000 0.00079
F14 0.00039 0.00000 0.00413
Mg1 -0.00178 0.00000 -0.00103
Mg2 0.00123 0.00000 -0.00043
Mg3 -0.00447 0.00000 0.00672
Mg4 -0.00026 0.00000 0.00019
Mg5 -0.04566 0.00000 -0.01972
Zn1 0.04053 0.00000 0.00524
Zn2 -0.03700 0.00000 0.07383
Zn3 0.01681 0.00000 0.02067
Zn4 0.03459 0.00000 0.07412

strain xx -1%
b1 9×6×2 0.82314377 106.17660847 106.99975224
b2 9×6×2 -0.98388432 114.98897763 114.00509331
b3 9×6×2 -0.35371246 103.35321694 102.99950448
stress -1.7853 -0.7208 -1.0286 0.0000 0.0218 0.0000
O1 0.00996 0.00000 0.07862
O2 -0.01559 0.00000 0.07512
F1 0.03783 0.00000 0.00839
F2 -0.02248 0.00000 0.00707
F3 -0.01452 0.00000 -0.00472
F4 0.00002 0.00000 -0.00388
F5 -0.00035 0.00000 0.00356
F6 -0.01425 0.00000 -0.00543
F7 -0.00479 0.00000 0.01377
F8 -0.00290 0.00000 0.00480
F9 -0.00028 0.00000 0.00320
F10 0.01534 0.00000 0.07501
F11 0.01406 0.00000 -0.06819
F12 0.00295 0.00000 0.00416
F13 -0.00051 0.00000 -0.00315
F14 0.00084 0.00000 -0.00665
Mg1 0.00207 0.00000 0.00094
Mg2 -0.00084 0.00000 0.00038
Mg3 0.00407 0.00000 -0.00768
Mg4 0.00075 0.00000 0.00019
Mg5 0.04970 0.00000 0.02159
Zn1 -0.05024 0.00000 -0.00714
Zn2 0.03845 0.00000 -0.08274
Zn3 -0.01141 0.00000 -0.02288
Zn4 -0.03792 0.00000 -0.08432

strain yy +1%
b1 9×6×2 0.82313988 106.17660847 106.99974835
b2 9×6×2 -0.98405627 114.98897763 114.00492135
b3 9×6×2 -0.35372026 103.35321694 102.99949668
stress 0.7067 2.1955 0.8487 0.0000 0.0126 0.0000
O1 -0.00449 0.00000 0.10139
O2 0.00512 0.00000 0.10237
F1 0.00957 0.00000 0.04159
F2 -0.02062 0.00000 0.03890
F3 -0.00065 0.00000 -0.00927
F4 -0.01860 0.00000 -0.02002
F5 0.01808 0.00000 0.01988
F6 -0.00937 0.00000 -0.02395
F7 0.02759 0.00000 -0.03892
F8 -0.01768 0.00000 0.02105
F9 -0.01779 0.00000 0.01935
F10 -0.02392 0.00000 -0.07182
F11 -0.00653 0.00000 0.06475
F12 0.01522 0.00000 0.02260
F13 0.01772 0.00000 -0.01939
F14 0.01941 0.00000 -0.02299
Mg1 0.00236 0.00000 -0.00098
Mg2 -0.00120 0.00000 0.00132
Mg3 0.00677 0.00000 -0.00022
Mg4 0.00040 0.00000 0.00003
Mg5 -0.01645 0.00000 0.00484
Zn1 -0.01755 0.00000 -0.00542
Zn2 0.04166 0.00000 -0.10809
Zn3 0.03563 0.00000 -0.00565
Zn4 -0.04467 0.00000 -0.11131

strain yy -1%
b1 9×6×2 0.82311844 106.17660847 106.99972691
b2 9×6×2 -0.99209654 114.98897763 113.99688108
b3 9×6×2 -0.35376301 103.35321694 102.99945393
stress -0.7193 -2.3280 -0.8927 0.0000 -0.0183 0.0000
O1 0.00886 -0.00001 -0.11559
O2 -0.00797 0.00000 -0.11642
F1 -0.01125 0.00000 -0.04494
F2 0.02422 0.00000 -0.04422
F3 0.00253 0.00000 0.01202
F4 0.02160 0.00000 0.02306
F5 -0.02139 0.00000 -0.02349
F6 0.01190 0.00000 0.02579
F7 -0.03372 0.00000 0.04557
F8 0.02106 0.00000 -0.02421
F9 0.02101 0.00000 -0.02250
F10 0.03101 0.00000 0.07578
F11 0.00375 0.00000 -0.06742
F12 -0.01863 0.00000 -0.02536
F13 -0.02126 0.00000 0.02270
F14 -0.02365 0.00000 0.02666
Mg1 -0.00207 0.00000 0.00107
Mg2 0.00161 0.00000 -0.00176
Mg3 -0.00702 0.00000 -0.00110
Mg4 0.00008 0.00000 0.00037
Mg5 0.01645 0.00000 -0.00260
Zn1 0.01653 0.00000 0.00596
Zn2 -0.04739 0.00000 0.12141
Zn3 -0.03467 0.00000 0.00594
Zn4 0.04840 0.00000 0.12329

strain zz +1%
b1 9×6×2 0.82314783 106.17660847 106.99975630
b2 9×6×2 -0.98832893 114.98897763 114.00064869
b3 9×6×2 -0.35370429 103.35321694 102.99951265
stress 0.9798 0.8556 1.5518 0.0000 0.0115 0.0000
O1 -0.04165 0.00000 0.00410
O2 0.04398 0.00000 0.00791
F1 -0.03578 0.00000 0.01359
F2 0.03417 0.00000 0.00885
F3 0.00250 0.00000 -0.01720
F4 -0.00201 0.00000 -0.01024
F5 0.00151 0.00000 0.01032
F6 -0.00509 0.00000 -0.01701
F7 0.01230 0.00000 -0.01605
F8 -0.00273 0.00000 0.01288
F9 -0.00208 0.00000 0.01049
F10 -0.00431 0.00000 -0.09071
F11 -0.00453 0.00000 0.09925
F12 0.00404 0.00000 0.01499
F13 0.00179 0.00000 -0.01023
F14 -0.00298 0.00000 -0.00956
Mg1 0.00012 0.00000 -0.00358
Mg2 -0.00139 0.00000 0.00204
Mg3 -0.00571 0.00000 0.01070
Mg4 0.00077 0.00000 0.00017
Mg5 0.04275 0.00000 -0.01749
Zn1 -0.01077 0.00000 -0.02367
Zn2 0.01052 0.00000 0.01543
Zn3 -0.02804 0.00000 -0.01319
Zn4 -0.00740 0.00000 0.01823

strain zz -1%
b1 9×6×2 0.82310998 106.17660847 106.99971845
b2 9×6×2 -0.98787242 114.98897763 114.00110521
b3 9×6×2 -0.35378001 103.35321694 102.99943693
stress -1.0262 -0.8850 -1.5802 0.0000 -0.0142 0.0000
O1 0.04579 0.00001 -0.00521
O2 -0.04626 0.00000 -0.00882
F1 0.03917 0.00000 -0.01025
F2 -0.03621 0.00000 -0.00725
F3 -0.00541 0.00000 0.01513
F4 -0.00019 0.00000 0.00789
F5 0.00037 0.00000 -0.00857
F6 0.00318 0.00000 0.01365
F7 -0.01361 0.00000 0.01652
F8 0.00105 0.00000 -0.01086
F9 0.00028 0.00000 -0.00845
F10 0.00701 0.00000 0.09083
F11 0.00536 0.00001 -0.09936
F12 -0.00274 0.00000 -0.01266
F13 -0.00021 0.00000 0.00831
F14 0.00399 0.00000 0.00806
Mg1 0.00034 0.00000 0.00375
Mg2 0.00157 0.00000 -0.00256
Mg3 0.00601 0.00000 -0.01234
Mg4 -0.00031 0.00000 0.00024
Mg5 -0.04562 0.00000 0.02168
Zn1 0.00950 0.00000 0.02672
Zn2 -0.01449 0.00000 -0.01792
Zn3 0.03229 0.00000 0.01427
Zn4 0.00914 0.00000 -0.02278

strain yz +2%
b1 9×6×2 0.83603118 106.17660853 107.01263971
b2 9×6×2 -0.98813517 114.98897763 114.00084246
b3 9×6×2 -0.35374300 103.35321694 102.99947394
stress -0.0176 -0.0615 -0.0431 1.4813 -0.0025 0.0293
O1 0.00273 0.21172 -0.01001
O2 -0.00188 0.21369 -0.00971
F1 -0.00034 0.06347 -0.00359
F2 0.00096 0.06472 -0.00443
F3 0.00074 -0.06821 0.00184
F4 0.00188 -0.04802 0.00253
F5 -0.00203 0.04847 -0.00283
F6 0.00181 -0.05242 0.00212
F7 -0.00264 -0.04249 0.00336
F8 0.00209 0.05114 -0.00267
F9 0.00198 0.04626 -0.00256
F10 0.00166 -0.10626 0.00376
F11 0.00014 0.12142 -0.00434
F12 -0.00210 0.04939 -0.00254
F13 -0.00212 -0.04662 0.00263
F14 -0.00241 -0.05372 0.00302
Mg1 0.00007 -0.00344 0.00005
Mg2 0.00029 0.00512 -0.00022
Mg3 -0.00031 0.01198 -0.00046
Mg4 0.00023 -0.00039 0.00020
Mg5 -0.00068 -0.00455 0.00006
Zn1 -0.00144 0.00698 0.00156
Zn2 -0.00435 -0.23149 0.01044
Zn3 0.00235 0.00045 0.00216
Zn4 0.00339 -0.23719 0.00965

strain yz -2%
b1 9×6×2 0.81022568 106.17660853 106.98683421
b2 9×6×2 -0.98813520 114.98897763 114.00084243
b3 9×6×2 -0.35374301 103.35321694 102.99947393
stress -0.0176 -0.0614 -0.0431 -1.4812 -0.0025 -0.0293
O1 0.00273 -0.21171 -0.01001
O2 -0.00188 -0.21368 -0.00971
F1 -0.00033 -0.06348 -0.00359
F2 0.00096 -0.06472 -0.00443
F3 0.00074 0.06821 0.00184
F4 0.00189 0.04801 0.00254
F5 -0.00204 -0.04846 -0.00283
F6 0.00181 0.05241 0.00212
F7 -0.00264 0.04249 0.00335
F8 0.00208 -0.05114 -0.00267
F9 0.00197 -0.04626 -0.00256
F10 0.00166 0.10627 0.00375
F11 0.00014 -0.12141 -0.00434
F12 -0.00211 -0.04938 -0.00254
F13 -0.00212 0.04661 0.00263
F14 -0.00240 0.05372 0.00302
Mg1 0.00007 0.00344 0.00005
Mg2 0.00029 -0.00512 -0.00022
Mg3 -0.00031 -0.01198 -0.00046
Mg4 0.00023 0.00038 0.00020
Mg5 -0.00068 0.00455 0.00006
Zn1 -0.00144 -0.00698 0.00156
Zn2 -0.00435 0.23149 0.01044
Zn3 0.00235 -0.00046 0.00216
Zn4 0.00338 0.23719 0.00965

strain xz +2%
b1 9×6×2 0.82257542 106.17660847 106.99918390
b2 9×6×2 -0.98822059 114.98897763 114.00075704
b3 9×6×2 -0.35484916 103.35321694 102.99836779
stress -0.0959 0.0137 -0.0366 0.0000 1.9528 0.0000
O1 -0.19014 0.00000 -0.07927
O2 -0.19100 0.00000 0.09507
F1 -0.07537 0.00000 -0.06422
F2 -0.07921 0.00000 0.08548
F3 0.01490 0.00001 -0.01411
F4 0.01960 0.00001 0.00793
F5 -0.00639 -0.00001 -0.00541
F6 0.01967 0.00000 -0.00502
F7 0.04151 0.00000 -0.02170
F8 -0.01465 0.00000 0.00931
F9 -0.00925 0.00000 0.01141
F10 -0.09536 0.00000 0.02032
F11 0.12508 0.00000 0.00065
F12 -0.00205 -0.00001 -0.00192
F13 0.02394 0.00000 -0.01301
F14 0.02766 0.00000 -0.01680
Mg1 -0.01490 0.00000 -0.00203
Mg2 -0.01556 0.00000 -0.00899
Mg3 -0.01507 0.00000 -0.00629
Mg4 -0.01367 0.00000 0.00116
Mg5 -0.05869 0.00000 0.12247
Zn1 0.01338 0.00000 -0.00692
Zn2 0.21941 0.00000 0.01125
Zn3 0.05982 0.00000 -0.09151
Zn4 0.21633 0.00000 -0.02781

strain xz -2%
b1 9×6×2 0.82368328 106.17660847 107.00029175
b2 9×6×2 -0.98804759 114.98897763 114.00093004
b3 9×6×2 -0.35263337 103.35321694 103.00058358
stress -0.0195 -0.0479 -0.0881 0.0000 -1.9522 0.0000
O1 0.19901 0.00001 0.09574
O2 0.18331 0.00000 -0.07928
F1 0.08493 0.00000 0.07546
F2 0.07132 0.00000 -0.07595
F3 -0.02197 0.00000 0.00862
F4 -0.02588 0.00000 -0.01413
F5 0.01242 0.00000 0.01071
F6 -0.02576 0.00000 -0.00172
F7 -0.03737 0.00000 0.01698
F8 0.00854 0.00000 -0.00355
F9 0.00301 0.00000 -0.00561
F10 0.09486 0.00000 -0.01390
F11 -0.12308 0.00000 -0.00832
F12 0.00812 0.00000 0.00816
F13 -0.01818 0.00000 0.00722
F14 -0.02229 0.00000 0.01008
Mg1 0.01538 0.00000 0.00266
Mg2 0.01653 0.00000 0.00843
Mg3 0.01602 0.00000 0.00360
Mg4 0.01419 0.00000 -0.00052
Mg5 0.05411 0.00000 -0.11225
Zn1 -0.01385 0.00000 0.01282
Zn2 -0.22072 0.00000 -0.03630
Zn3 -0.05434 0.00000 0.09028
Zn4 -0.21832 0.00000 0.00080

strain xy +2%
b1 9×6×2 0.82289165 106.17660853 106.99950018
b2 9×6×2 -0.98812577 114.98897763 114.00085186
b3 9×6×2 -0.35374349 103.35321694 102.99947345
stress -0.0213 -0.0206 -0.0134 0.0293 -0.0033 1.0908
O1 -0.00087 -0.03860 -0.00070
O2 0.00185 0.03847 -0.00052
F1 -0.00111 0.02444 -0.00013
F2 0.00313 -0.05008 -0.00128
F3 0.00073 -0.04688 0.00101
F4 0.00204 -0.04372 0.00150
F5 -0.00216 0.04361 -0.00177
F6 0.00093 -0.02340 0.00110
F7 -0.00254 0.02584 0.00281
F8 0.00208 -0.04293 -0.00151
F9 0.00223 -0.04282 -0.00166
F10 0.00400 -0.01873 0.00198
F11 -0.00232 0.04208 -0.00158
F12 -0.00205 0.03829 -0.00143
F13 -0.00235 0.04339 0.00171
F14 -0.00273 0.04904 0.00183
Mg1 0.00021 0.00265 -0.00003
Mg2 0.00002 -0.00351 -0.00009
Mg3 0.00007 0.00373 -0.00042
Mg4 0.00021 -0.00018 0.00020
Mg5 0.00170 -0.02760 0.00136
Zn1 0.00036 -0.01504 -0.00079
Zn2 -0.00157 0.05063 0.00054
Zn3 -0.00241 0.04411 -0.00197
Zn4 0.00056 -0.05279 -0.00015

strain xy -2%
b1 9×6×2 0.82336474 106.17660853 106.99997327
b2 9×6×2 -0.98812577 114.98897763 114.00085186
b3 9×6×2 -0.35374349 103.35321694 102.99947345
stress -0.0214 -0.0206 -0.0134 -0.0293 -0.0033 -1.0908
O1 -0.00087 0.03861 -0.00070
O2 0.00185 -0.03846 -0.00052
F1 -0.00111 -0.02444 -0.00012
F2 0.00313 0.05008 -0.00128
F3 0.00072 0.04688 0.00101
F4 0.00204 0.04372 0.00150
F5 -0.00216 -0.04361 -0.00177
F6 0.00094 0.02340 0.00110
F7 -0.00254 -0.02584 0.00281
F8 0.00208 0.04294 -0.00151
F9 0.00223 0.04282 -0.00166
F10 0.00401 0.01873 0.00198
F11 -0.00232 -0.04208 -0.00158
F12 -0.00205 -0.03829 -0.00143
F13 -0.00235 -0.04339 0.00170
F14 -0.00273 -0.04904 0.00183
Mg1 0.00021 -0.00264 -0.00003
Mg2 0.00002 0.00351 -0.00009
Mg3 0.00007 -0.00373 -0.00042
Mg4 0.00021 0.00018 0.00020
Mg5 0.00170 0.02760 0.00136
Zn1 0.00036 0.01503 -0.00079
Zn2 -0.00157 -0.05063 0.00054
Zn3 -0.00242 -0.04411 -0.00197
Zn4 0.00055 0.05278 -0.00015
```

A change of one cycle is a polarisation of one electron's charge times that vector over the volume. For the strain yz the phases change by 0.02581, 0.00000, 0.00000 over 4%. Multiplying by the unstrained vectors, dividing by 279.53 Å³ and by the strain, and taking 1 e/Å² as 16.022 C/m² gives 0.000, 0.115, 0.000 C/m² along x, y and z. Here and below a 3×6 matrix has the polarisation along x, y and z as rows and the strains xx, yy, zz, yz, xz and xy as columns. With the atoms held, and averaged over the symmetry, the piezoelectric tensor e in C/m² is:

```
-0.003   0.002   0.004   0.000  -0.061   0.000
 0.000   0.000   0.000   0.115   0.000  -0.002
-0.114   0.107  -0.006   0.000  -0.001   0.000
```

Real atoms don't stay put. The strain's forces on them, Λ, shift them by Φ⁻¹Λ, where Φ is the force constants, and the Born charges turn those shifts into a polarisation. The shifts, in Å for a strain of 1, are the following for one atom of each site, along x, y and z:

| Site | xx | yy | zz | yz | xz | xy |
| --- | --- | --- | --- | --- | --- | --- |
| O1 | -0.11 0.00 -0.15 | -0.49 0.00 0.65 | -0.77 0.00 0.41 | 0.00 -0.27 0.00 | -0.61 0.00 -3.65 | 0.00 1.06 0.00 |
| O2 | 0.13 0.00 -0.10 | 0.08 0.00 0.71 | -0.13 0.00 0.45 | 0.00 -0.38 0.00 | -0.03 0.00 -2.62 | 0.00 -1.17 0.00 |
| F1 | -0.90 0.00 -0.05 | -0.71 0.00 0.70 | -1.41 0.00 0.46 | 0.00 1.30 0.00 | 0.76 0.00 -4.04 | 0.00 2.58 0.00 |
| F2 | 0.75 0.00 0.00 | 0.17 0.00 0.73 | 0.77 0.00 0.70 | 0.00 0.93 0.00 | -0.34 0.00 -2.06 | 0.00 -2.68 0.00 |
| F3 | 0.91 0.00 -0.35 | 0.49 0.00 -0.60 | 0.95 0.00 -1.09 | 0.00 -0.30 0.00 | -0.13 0.00 -1.06 | 0.00 -1.97 0.00 |
| F4 | 0.02 0.00 0.17 | 0.26 0.00 -0.39 | 1.14 0.00 -0.96 | 0.00 -0.27 0.00 | -0.35 0.00 1.79 | 0.00 -0.53 0.00 |
| F5 | 0.06 0.00 -0.06 | 0.04 0.00 0.41 | -0.57 0.00 0.92 | 0.00 0.51 0.00 | 0.62 0.00 1.90 | 0.00 0.54 0.00 |
| F6 | -0.23 0.00 0.13 | 0.18 0.00 -0.43 | 1.16 0.00 -0.76 | 0.00 -0.36 0.00 | -1.35 0.00 5.16 | 0.00 0.94 0.00 |
| F7 | 0.23 0.00 -0.51 | 0.20 0.00 -0.67 | -0.44 0.00 -0.78 | 0.00 -0.40 0.00 | 0.24 0.00 -1.33 | 0.00 -1.56 0.00 |
| F8 | 0.39 0.00 0.00 | 0.41 0.00 0.42 | 1.04 0.00 0.98 | 0.00 0.52 0.00 | -0.26 0.00 -0.13 | 0.00 -1.23 0.00 |
| F9 | -0.14 0.00 0.00 | 0.19 0.00 0.42 | 1.21 0.00 0.89 | 0.00 0.50 0.00 | -0.77 0.00 2.03 | 0.00 0.18 0.00 |
| F10 | -0.78 0.00 -0.85 | -0.78 0.00 -0.86 | -0.53 0.00 -1.36 | 0.00 -0.77 0.00 | -3.32 0.00 -1.07 | 0.00 1.82 0.00 |
| F11 | -0.54 0.00 0.74 | -0.15 0.00 0.75 | -0.16 0.00 1.36 | 0.00 0.95 0.00 | 2.86 0.00 1.81 | 0.00 1.84 0.00 |
| F12 | 0.26 0.00 0.05 | 0.17 0.00 0.40 | -0.72 0.00 0.87 | 0.00 0.56 0.00 | 0.19 0.00 -0.38 | 0.00 -0.92 0.00 |
| F13 | 0.23 0.00 0.12 | 0.15 0.00 -0.40 | -0.67 0.00 -0.94 | 0.00 -0.26 0.00 | 0.36 0.00 1.37 | 0.00 -0.16 0.00 |
| F14 | -0.31 0.00 0.15 | -0.14 0.00 -0.46 | -0.41 0.00 -0.95 | 0.00 -0.28 0.00 | 1.29 0.00 4.77 | 0.00 1.26 0.00 |
| Mg1 | 0.24 0.00 0.04 | 0.26 0.00 -0.03 | 0.17 0.00 -0.03 | 0.00 0.12 0.00 | 0.07 0.00 0.62 | 0.00 -0.69 0.00 |
| Mg2 | -0.14 0.00 0.05 | 0.08 0.00 0.02 | 0.37 0.00 -0.01 | 0.00 0.13 0.00 | 0.03 0.00 3.35 | 0.00 0.71 0.00 |
| Mg3 | 0.46 0.00 -0.02 | 0.36 0.00 -0.05 | 0.09 0.00 0.02 | 0.00 0.16 0.00 | 0.06 0.00 -0.69 | 0.00 -1.45 0.00 |
| Mg4 | 0.04 0.00 0.05 | 0.17 0.00 0.00 | 0.28 0.00 -0.02 | 0.00 0.12 0.00 | 0.07 0.00 1.86 | 0.00 0.01 0.00 |
| Mg5 | -0.61 0.00 -0.04 | -0.16 0.00 -0.01 | 0.46 0.00 -0.21 | 0.00 0.25 0.00 | 0.17 0.00 4.63 | 0.00 1.30 0.00 |
| Zn1 | 0.70 0.00 -0.02 | 0.15 0.00 -0.07 | 0.10 0.00 -0.21 | 0.00 0.22 0.00 | 0.05 0.00 -1.90 | 0.00 -2.17 0.00 |
| Zn2 | -0.61 0.00 0.27 | 0.01 0.00 -0.59 | -0.62 0.00 0.17 | 0.00 -1.52 0.00 | 0.68 0.00 -3.17 | 0.00 1.24 0.00 |
| Zn3 | -0.55 0.00 0.04 | -0.48 0.00 -0.11 | -1.03 0.00 -0.11 | 0.00 0.16 0.00 | -0.30 0.00 -4.29 | 0.00 2.43 0.00 |
| Zn4 | 0.50 0.00 0.34 | -0.49 0.00 -0.52 | -0.27 0.00 0.19 | 0.00 -1.63 0.00 | -0.01 0.00 -2.88 | 0.00 -1.36 0.00 |

They add this to e, in C/m²:

```
 0.010   0.012  -0.013   0.000   0.157   0.000
 0.000   0.000   0.000  -0.324   0.000   0.011
 0.193  -0.327  -0.052   0.000  -0.054   0.000
```

So the whole tensor is:

```
 0.007   0.014  -0.009   0.000   0.096   0.000
 0.000   0.000   0.000  -0.209   0.000   0.009
 0.079  -0.220  -0.058   0.000  -0.055   0.000
```

Its largest entry has a size of 0.22 ± 0.02 C/m². Worked out again, it changes by 0.002 with every frequency raised by 0.24%, as the tests moved the first frozen mode, with its noise added in quadrature; by 0.012 with the Born charges raised by the program's estimate of their error. In quadrature those give 0.012. With the field's response in HSE06 instead it is 0.22 C/m², which the error bar leaves out.

The same shifts lower the elastic constants by ΛᵀΦ⁻¹Λ/V, from a mean of 185.9 GPa for C₁₁, C₂₂ and C₃₃ with the atoms held to 157.6. At zero field, in GPa, they are:

```
154.1   73.6   87.4    0.0   -2.3    0.0
 73.6  193.1   70.5    0.0   -1.3    0.0
 87.4   70.5  125.4    0.0    0.5    0.0
  0.0    0.0    0.0   41.3    0.0    0.3
 -2.3   -1.3    0.5    0.0   41.8    0.0
  0.0    0.0    0.0    0.3    0.0   39.5
```

The response to a stress is d = e C⁻¹, in pC/N:

```
 0.17   0.12  -0.27   0.00   2.31   0.00
 0.00   0.00   0.00  -5.07   0.00   0.26
 1.64  -1.49  -0.76   0.00  -1.26   0.00
```

Over all directions, the largest longitudinal coefficient, the charge on two faces for a force across them, is 2.7 ± 0.2 pC/N, along (-0.03, 0.79, -0.62). Worked out again, it changes by 0.03 with every frequency raised by 0.24%, as the tests moved the first frozen mode, with its noise added in quadrature; by 0.15 with the Born charges raised by the program's estimate of their error. In quadrature those give 0.15. With the field's response in HSE06 instead it is 2.7 pC/N, which the error bar leaves out. The strained cells' mesh, cutoff and step weren't tested, and aren't in these error bars. In Kelvin's form, which doubles the shear constants, the lowest eigenvalue of the elastic constants is 50.5 GPa.

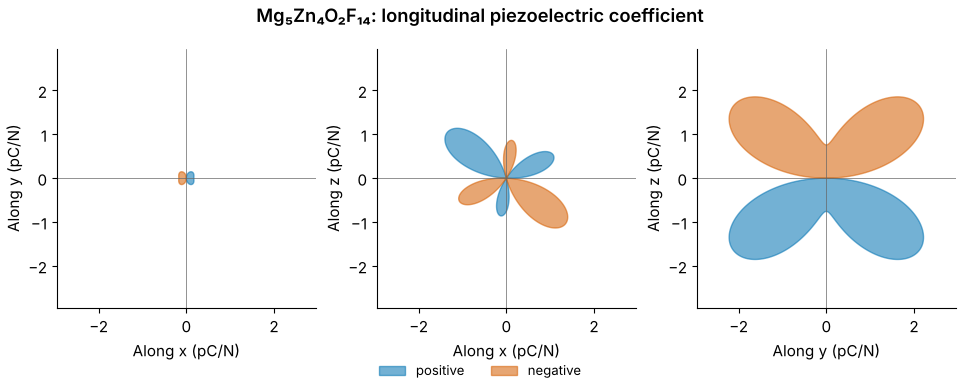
The longitudinal piezoelectric coefficient of polymorph F1 of Mg5Zn4O2F14 in the three Cartesian planes. The distance from the centre is its size along that direction, and the colour its sign. A plane that looks empty has almost none.

## Polarisation

The point group m is polar. A polarisation has a meaning only against a non-polar reference, and the nearest centrosymmetric arrangement that was found in this cell needs an atom to move by 1.07 Å, so none is given.

## Second harmonics

Third-order perturbation theory in r²SCAN gives the electrons' static second-order susceptibility, half of which is the second-harmonic tensor. In pm/V, with the harmonic's polarisation as rows and the pump's pairs xx, yy, zz, yz, xz and xy as columns, it returned the susceptibility:

```
 0.1366   0.0467   0.0236   0.0000  -0.3163   0.0000
 0.0000   0.0000   0.0000   2.0510   0.0000   0.0467
-0.3163   2.0510  -0.3810   0.0000   0.0236   0.0000
```

Halved and averaged over the symmetry, that is:

```
 0.068   0.023   0.012   0.000  -0.158   0.000
 0.000   0.000   0.000   1.026   0.000   0.023
-0.158   1.026  -0.191   0.000   0.012   0.000
```

The largest static second-harmonic coefficient is d₂₄ = 1.0 ± 1.1 pm/V, and the root mean square for a powder is 0.647. That error bar is the program's own bound, by which they aren't converged. These are the limits at long wavelength. The indices' dispersion, which decides whether the phases can be matched, isn't included.

The error bars are numerical, and rounded up. They leave out the functional's own error, which is usually the larger, and all effects of temperature.

These are this log's own runs. The modes and the unstrained crystal's tensors are from those of the earlier logs, whose wall times name their builds.

```
Our DFT code, r²SCAN+rVV10, the stress and forces of a strained cell: 25 atoms (Cm at rest), 9×6×2 k-points, 500 eV, 13 s (median of 12 runs) on one NVIDIA H100 GPU
```

## Limits

All values are at 0 K, for a single domain.
